# Isotope shifts of the vibrations: Yb4Pb3Se3N12, polymorph S42

The nominal charges in Yb4Pb3Se3N12 are Yb +3, Pb +4, Se +4 and N -3.

The modes are from r²SCAN+rVV10 with a Hubbard U of 4.28 eV on Yb, in our DFT code. The log of the vibrations tells of the spins and the U. The mode at 9 cm⁻¹ (A) can't be told from zero, as the noise in the force constants is worth up to 11 cm⁻¹ there. Such modes are left out below.

Changing an isotope changes the masses and leaves the force constants alone, so the shifts show which atoms each line belongs to. The dynamical matrix was built again from the force constants that were calculated for the vibrations at Γ, with each of the elements below in turn given another mass, and modes were paired by the overlap of their eigenvectors. A star marks a pair whose squared overlap is under 0.7, where the new mass mixes neighbouring modes and the shift means little. The masses are physical constants.

| Element | Usual mass (amu) | Substituted mass (amu) |
| --- | --- | --- |
| N | 14.007 | 15.000 |
| Se | 78.971 | 81.917 |

| cm⁻¹ | Symmetry | N's share (%), and shift with ¹⁵N (cm⁻¹) | Se's share (%), and shift with ⁸²Se (cm⁻¹) |
| --- | --- | --- | --- |
| 11.1 | A | 7, -0.03 | 13, -0.03 |
| 19.7 | A | 92, -0.61 | 1, 0.00 |
| 21.1 | A | 11, -0.10 | 12, -0.05 |
| 23.1 | A | 91, -0.68 | 0, 0.00 |
| 30.1 | A | 91, -0.93 | 1, 0.00 |
| 32.0 | A | 94, -1.01 | 1, -0.01 |
| 36.2 | A | 9, -0.11 | 6, -0.04 |
| 40.0 | A | 11, -0.16 | 14, -0.10 |
| 41.4 | A | 88, -1.27 | 2, -0.01 |
| 43.4 | A | 30, -0.70 | 1, -0.01 |
| 44.8 | A | 77, -0.86 | 1, -0.01 |
| 49.2 | A | 5, -0.07 | 0, 0.00 |
| 50.1 | A | 1, -0.01 | 16, -0.15 |
| 51.9 | A | 5, -0.09 | 71, -0.68 |
| 56.7 | A | 99, -1.89 | 0, 0.00 |
| 60.8 | A | 61, -1.81* | 26, -0.63* |
| 61.1 | A | 38, -0.53* | 44, -0.17* |
| 63.0 | A | 96, -1.76* | 2, -0.02 |
| 64.6 | A | 98, -2.08 | 1, -0.01 |
| 70.3 | A | 3, 0.03 | 15, -0.19 |
| 71.8 | A | 98, -2.47 | 1, -0.01 |
| 74.9 | A | 83, -2.29 | 1, -0.02 |
| 76.7 | A | 2, 0.03 | 24, -0.33 |
| 77.3 | A | 30, -0.85* | 5, -0.07 |
| 82.8 | A | 87, -2.24 | 1, -0.02 |
| 87.4 | A | 97, -2.88 | 2, -0.05 |
| 91.9 | A | 17, -0.90* | 72, -1.27 |
| 92.3 | A | 95, -3.11 | 4, -0.02 |
| 94.8 | A | 50, -2.59* | 43, -1.03 |
| 95.3 | A | 86, -2.60* | 7, -0.11 |
| 95.7 | A | 76, -2.49* | 19, -0.25 |
| 96.7 | A | 66, -0.89* | 29, -0.29 |
| 96.8 | A | 85, -2.94 | 5, -0.09 |
| 98.6 | A | 0, -0.01 | 90, -1.60 |
| 99.0 | A | 13, -0.27 | 38, -0.67 |
| 100.8 | A | 13, -0.27 | 15, -0.31 |
| 102.0 | A | 0, -0.01 | 68, -1.21 |
| 107.3 | A | 3, -0.10 | 23, -0.47 |
| 123.5 | A | 2, -0.09 | 13, -0.30 |
| 144.3 | A | 0, -0.02 | 1, -0.01 |
| 146.9 | A | 1, -0.04 | 48, -1.26 |
| 147.6 | A | 1, -0.06 | 0, 0.00 |
| 148.8 | A | 0, -0.02 | 44, -1.15 |
| 163.4 | A | 1, -0.07 | 0, -0.01 |
| 168.9 | A | 0, -0.01 | 0, 0.00 |
| 183.1 | A | 1, -0.04 | 74, -2.43 |
| 305.2 | A | 94, -9.68 | 0, -0.02 |
| 325.3 | A | 96, -10.47 | 1, -0.05 |
| 374.7 | A | 95, -11.94 | 1, -0.04 |
| 380.9 | A | 95, -12.11 | 0, -0.03 |
| 404.2 | A | 98, -13.40 | 0, -0.03 |
| 414.9 | A | 100, -13.90 | 0, -0.03 |
| 418.4 | A | 100, -14.03 | 0, 0.00 |
| 429.8 | A | 100, -14.41 | 0, -0.01 |
| 439.1 | A | 98, -14.55 | 1, -0.04 |
| 453.7 | A | 98, -15.02 | 0, 0.00 |
| 493.5 | A | 95, -15.69 | 0, 0.00 |
| 524.9 | A | 95, -16.83 | 0, 0.00 |
| 2397.4 | A | 100, -80.72 | 0, 0.00 |
| 2397.5 | A | 100, -80.72 | 0, 0.00 |
| 2411.5 | A | 100, -81.20 | 0, 0.00 |
| 2412.7 | A | 100, -81.23 | 0, 0.00 |

For a small change of mass, or a mode that the element dominates, and unless the mode mixes with a near one of its own symmetry, a shift is close to ω[√(1 − s(1 − m/m′)) − 1], where m and m′ are the two masses and s is the element's share of the kinetic energy. That is exact for a diatomic molecule, and for any mode to first order in the change of mass. For the mode at 2413 cm⁻¹ (A) with ¹⁵N that is 2412.7 × [√(1 − 1.000 × 0.0662) − 1] = -81.23 cm⁻¹, against -81.23 from the whole matrix. The shifts are harmonic, and leave out the change of volume and the disorder of a mixture of isotopes.

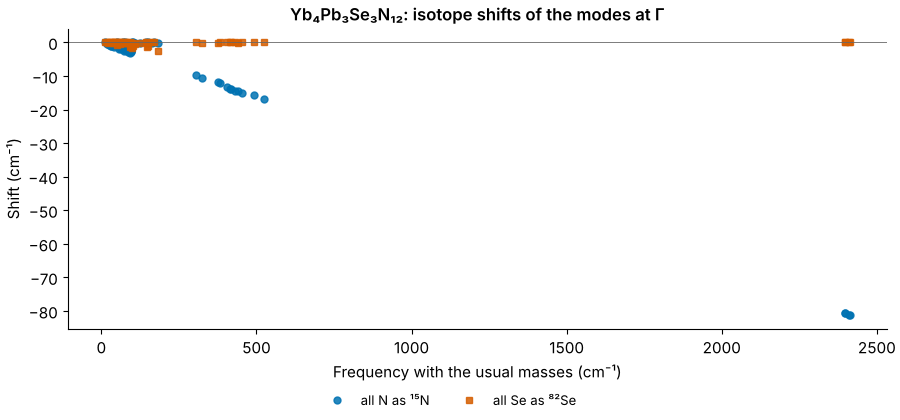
How far each real mode at Γ of polymorph S42 of Yb4Pb3Se3N12 moves when all atoms of one element are given another isotope's mass.
